# Phonon polaritons: Na8Li7Ga7Cu8Br30, polymorph S4

The nominal charges in Na8Li7Ga7Cu8Br30 are Na +1, Li +1, Ga +1, Cu +1 and Br -1.

The modes are from r²SCAN+rVV10, and the response to a field from r²SCAN, in our DFT code.

Light and a polar vibration of the same frequency mix into a phonon polariton. Its wave vector is k = 2πν√ε(ν), where ε(ν) is ε∞ plus each mode's S/(ν₀² − ν²). The strengths S follow from the Born charges and the modes, and are printed in the log of the infrared spectrum.

With ε∞ of 4.367, 4.391 and 4.305 along x, y and z, and without damping, these give the following. A dash marks a negative permittivity, at which no wave travels. Only the diagonal is used, which is approximate in a crystal of this low symmetry.

| cm⁻¹ | ε xx | ε yy | ε zz | k/2π along x, y, z's fields (cm⁻¹) |
| --- | --- | --- | --- | --- |
| 5.4 | 13.92 | 17.98 | 15.26 | 20 23 21 |
| 10.4 | 14.23 | 18.73 | 15.59 | 39 45 41 |
| 15.4 | 14.91 | 20.57 | 16.28 | 59 70 62 |
| 20.4 | 16.90 | 27.97 | 18.04 | 84 108 87 |
| 25.4 | 14.82 | 4.90 | 20.50 | 98 56 115 |
| 30.4 | 15.97 | 16.58 | 13.54 | 121 124 112 |
| 35.4 | 16.13 | 8.95 | 13.35 | 142 106 129 |
| 40.4 | -1.39 | 19.75 | 14.89 | – 180 156 |
| 45.4 | 6.78 | 19.71 | 36.00 | 118 202 272 |
| 50.4 | -24.91 | 13.71 | -4.18 | – 187 – |
| 55.4 | 6.34 | 21.58 | 20.78 | 139 257 253 |
| 60.4 | 11.03 | 19.21 | -64.03 | 201 265 – |
| 65.4 | 8.82 | 7.13 | 21.37 | 194 175 302 |
| 70.4 | 9.62 | 11.73 | 24.27 | 218 241 347 |
| 75.4 | 13.97 | 118.88 | 586.09 | 282 822 1825 |
| 80.4 | 64.91 | 29.11 | 27.11 | 648 434 419 |
| 85.4 | 9.79 | 13.21 | 11.31 | 267 310 287 |
| 90.4 | 13.63 | -3.84 | 1.73 | 334 – 119 |
| 95.4 | -33.65 | -24.53 | 1.71 | – – 125 |
| 100.4 | 5.40 | 16.25 | 21.53 | 233 405 466 |
| 105.4 | 5.49 | 65.76 | -0.69 | 247 855 – |
| 110.4 | -1.93 | -2.57 | -63.12 | – – – |
| 115.4 | 23.96 | -2.21 | -2.20 | 565 – – |
| 120.4 | -2.49 | 3.48 | -7.93 | – 225 – |
| 125.4 | 375.07 | 227.59 | 179.34 | 2429 1892 1679 |
| 130.4 | -4.98 | -0.69 | 16.84 | – – 535 |
| 135.4 | 13.40 | 7.70 | 7.71 | 496 376 376 |
| 140.4 | -59.53 | 0.96 | -19.37 | – 138 – |
| 145.4 | 6.40 | -5.51 | 1.15 | 368 – 156 |
| 150.4 | 0.99 | 18.19 | 4.61 | 149 641 323 |
| 155.4 | 9.35 | 0.67 | 8.97 | 475 128 465 |
| 160.4 | -5.43 | 8.54 | -3.93 | – 469 – |
| 165.4 | -23.69 | -3.05 | 5.38 | – – 384 |
| 170.4 | -2.86 | 6.45 | 1.48 | – 433 207 |
| 175.4 | 2.72 | 20.92 | 1.55 | 289 802 219 |
| 180.4 | -3.95 | -18.86 | 6.70 | – – 467 |
| 185.4 | -8.54 | 21.61 | 0.77 | – 862 163 |
| 190.4 | 286.41 | -8.41 | 105.86 | 3222 – 1959 |
| 195.4 | 2.29 | -0.59 | 1.86 | 296 – 267 |
| 200.4 | -1.76 | -6.36 | 4.50 | – – 425 |
| 205.4 | 2.16 | -0.73 | 8.29 | 302 – 591 |
| 210.4 | -7.44 | -1.52 | -13.86 | – – – |
| 215.4 | 5.26 | 0.47 | 1.74 | 494 148 284 |
| 220.4 | 2.66 | 14.32 | 29.34 | 360 834 1194 |
| 225.4 | 2.95 | 0.95 | 2.61 | 387 220 364 |
| 230.4 | 4.42 | 1.30 | 6.84 | 485 262 603 |
| 235.4 | 9.71 | 1.59 | -1.13 | 733 297 – |
| 240.4 | -1.35 | 1.24 | -0.59 | – 267 – |
| 245.4 | 2.97 | 0.37 | 2.64 | 423 149 399 |
| 250.4 | 11.39 | 2.12 | 12.40 | 845 364 882 |
| 255.4 | 0.21 | 2.58 | 2.30 | 118 411 387 |
| 260.4 | 1.91 | 4.86 | 5.29 | 360 574 599 |
| 265.4 | 0.74 | -0.35 | 1.92 | 228 – 368 |
| 270.4 | 1.65 | 1.56 | 4.65 | 348 338 583 |
| 275.4 | 2.16 | 2.25 | 8.42 | 405 413 799 |
| 280.4 | 2.45 | 2.36 | 4.80 | 439 431 614 |
| 285.4 | 2.92 | 2.88 | -1.28 | 488 484 – |
| 290.4 | 0.02 | 0.47 | -1.43 | 42 198 – |
| 295.4 | 1.94 | 2.15 | 3.41 | 411 433 545 |
| 300.4 | 2.31 | 2.53 | 10.79 | 456 478 987 |
| 305.4 | 2.48 | 2.59 | -9.84 | 480 492 – |
| 310.4 | 2.64 | 2.81 | -1.89 | 504 520 – |
| 315.4 | 2.76 | 2.96 | -0.19 | 524 543 – |
| 320.4 | 2.88 | 3.11 | 0.63 | 543 565 254 |
| 325.4 | 2.98 | 3.28 | 1.14 | 562 589 347 |
| 330.4 | 3.09 | 3.48 | 1.50 | 581 616 405 |
| 335.4 | 3.22 | 3.78 | 1.79 | 602 652 449 |
| 340.4 | 3.44 | 4.43 | 2.06 | 632 717 488 |
| 345.4 | 4.71 | 9.00 | 2.64 | 750 1036 561 |
| 350.4 | 2.50 | 0.61 | 2.03 | 554 274 499 |
| 355.4 | 2.95 | 2.17 | 2.29 | 610 523 538 |
| 360.4 | 3.10 | 2.60 | 2.44 | 634 581 562 |
| 365.4 | 3.19 | 2.82 | 2.55 | 652 614 583 |
| 370.4 | 3.25 | 2.96 | 2.65 | 668 638 603 |
| 375.4 | 3.31 | 3.07 | 2.73 | 683 657 620 |
| 380.4 | 3.35 | 3.15 | 2.81 | 697 675 637 |
| 385.4 | 3.39 | 3.21 | 2.88 | 710 691 653 |
| 390.4 | 3.43 | 3.27 | 2.94 | 723 706 669 |
| 395.4 | 3.47 | 3.32 | 2.99 | 736 721 684 |
| 400.4 | 3.50 | 3.37 | 3.05 | 749 735 699 |
| 405.4 | 3.53 | 3.41 | 3.10 | 761 748 713 |
| 410.4 | 3.55 | 3.44 | 3.14 | 774 761 727 |
| 415.4 | 3.58 | 3.48 | 3.18 | 786 775 741 |
| 420.4 | 3.60 | 3.51 | 3.22 | 798 787 755 |
| 425.4 | 3.63 | 3.54 | 3.26 | 810 800 768 |
| 430.4 | 3.65 | 3.56 | 3.29 | 822 813 781 |
| 435.4 | 3.67 | 3.59 | 3.33 | 834 825 794 |

Where some of the whole tensor's principal values are negative and others positive the crystal is hyperbolic, and guides light on cones. These are the ranges over which the number of negative values stays the same, leaving out those narrower than 3 cm⁻¹:

| From (cm⁻¹) | To (cm⁻¹) | Signs |
| --- | --- | --- |
| 169 | 173 | one principal value negative |
| 178 | 182 | one principal value negative |
| 203 | 206 | one principal value negative |
| 228 | 232 | one principal value negative |
| 244 | 249 | one principal value negative |
| 251 | 257 | one principal value negative |
| 263 | 267 | one principal value negative |
| 282 | 287 | one principal value negative |
| 289 | 293 | one principal value negative |
| 303 | 316 | one principal value negative |
| 347 | 351 | one principal value negative |

A flat face binds a surface polariton near where ε rises through −1, and a small sphere resonates where it rises through −2. Taking each axis as if it were isotropic, and leaving out crossings that lie within 1 cm⁻¹ of a mode with strength along that axis:

| Axis | ε = −1 (cm⁻¹) | ε = −2 (cm⁻¹) |
| --- | --- | --- |
| x | 148, 171, 181, 201, 241, 253 | 148, 171, 200, 211, 253 |
| y | 25, 195, 205, 211, 213, 222, 265, 349 | 25, 195, 205, 264, 349 |
| z | 121, 157, 174, 195, 211, 214, 223, 235, 240, 252, 264, 280, 286, 291, 312 | 211, 214, 223, 235, 252, 280, 285, 290, 310 |

With a break of under 0.5 cm⁻¹ taken as none, the widest band in which ε is under −1 is 236.5–240.7 cm⁻¹ along x, 197.5–205.2 cm⁻¹ along y and 303.1–312.4 cm⁻¹ along z. Such a band can end within 1 cm⁻¹ of a mode, and so at a crossing that the table leaves out.

Along y the end at 205.2 cm⁻¹ is only a weak mode's break. With breaks of under 2 cm⁻¹ passed over where a little damping would close them, the band goes on to 211 cm⁻¹.

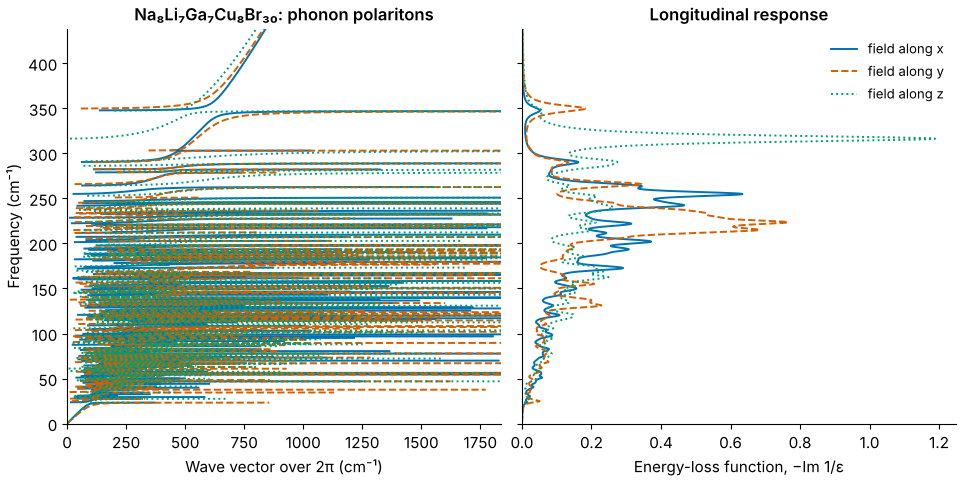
Left: the dispersion of light in polymorph S4 of Na8Li7Ga7Cu8Br30, without damping, for a field along each Cartesian axis. No wave travels where a curve is missing. Right: the energy-loss function with the assumed widths, which peaks at the longitudinal frequencies.

The widest ranges over which it is hyperbolic without a break, on a grid with steps of 0.07 cm⁻¹, are 303–316, 190–203 and 178–189 cm⁻¹.
